# Thermal expansion and heat capacity: MgHg2B12O21, polymorph F1

The nominal charges in MgHg2B12O21 are Mg +2, Hg +2, B +3 and O -2.

The phonons here are calculated in the learned interatomic potential that was used for the structure search.

A harmonic crystal doesn't expand. A real one does because its frequencies change with strain, so that straining it can lower the phonons' free energy at the cost of some elastic energy. Two routes are taken. The first expands to first order about the static structure, which gives every direction. The second finds the least of the free energy over several volumes, which also gives the bulk modulus against temperature, but it keeps the static shape of the cell at each volume. Neither includes the change of frequency that the phonons' own amplitudes bring.

Polymorph F1's values are those of ordering F1-1 (P1, 36 atoms) alone. It stands for 100% of the weight at 300 K, which is its own and that of any other orderings that weren't calculated and are assigned to it. It is periodic, so disorder among the sites isn't included.

## Polymorph F1

The ordering (P1, 36 atoms) was taken from DFT and relaxed again in the learned potential, since phonons need a structure at rest in the forces that are used. Its volume went from 10.570 to 10.656 Å³ per atom, a change of 0.8%, and the furthest that an atom moved within the cell was 0.077 Å. The conventional cell is then a = 5.730, b = 8.177 and c = 9.253 Å, with α = 115.1°, β = 94.8° and γ = 98.2°.

The force constants come from moving each of the 36 atoms of the primitive cell by ±0.02 Å along three axes, in a supercell of 3564 atoms. On a mesh of 10×8×6 wave vectors, which avoids Γ, the frequencies reach 48.43 THz and average 19.60 THz. As interpolated, the lowest is imaginary, at 0.24i THz, and the 0.00% of the modes that are imaginary or under 0.1 THz are left out of every sum.

The softest interpolated modes were calculated again in supercells that hold their wave vectors, which are given in the conventional cell's reciprocal axes.

| q | Atoms in the supercell | Lowest mode as interpolated (THz) | Calculated directly (THz) |
| --- | --- | --- | --- |
| (−1/16, −1/16, −1/16) | 576 | 0.29i | 0.43 |
| (0, 0, 1/8) | 288 | 0.19i | 0.30 |

The mesh's modes are spread as follows, per atom of the crystal. Each mode is divided among the elements by their shares of its kinetic energy.

| Frequency (THz) | All | B | O | Mg | Hg |
| --- | --- | --- | --- | --- | --- |
| 0.00 to 1.61 | 0.0752 | 0.0046 | 0.0148 | 0.0007 | 0.0551 |
| 1.61 to 3.23 | 0.1962 | 0.0239 | 0.0885 | 0.0023 | 0.0815 |
| 3.23 to 4.84 | 0.1850 | 0.0264 | 0.1374 | 0.0034 | 0.0178 |
| 4.84 to 6.46 | 0.1598 | 0.0209 | 0.1283 | 0.0056 | 0.0050 |
| 6.46 to 8.07 | 0.1573 | 0.0185 | 0.1257 | 0.0110 | 0.0021 |
| 8.07 to 9.69 | 0.1196 | 0.0138 | 0.0754 | 0.0289 | 0.0015 |
| 9.69 to 11.30 | 0.1461 | 0.0192 | 0.1112 | 0.0144 | 0.0012 |
| 11.30 to 12.92 | 0.1215 | 0.0162 | 0.0934 | 0.0108 | 0.0011 |
| 12.92 to 14.53 | 0.0986 | 0.0180 | 0.0782 | 0.0020 | 0.0003 |
| 14.53 to 16.14 | 0.1075 | 0.0253 | 0.0808 | 0.0012 | 0.0002 |
| 16.14 to 17.76 | 0.0951 | 0.0273 | 0.0666 | 0.0011 | 0.0001 |
| 17.76 to 19.37 | 0.1368 | 0.0530 | 0.0826 | 0.0010 | 0.0002 |
| 19.37 to 20.99 | 0.1799 | 0.0964 | 0.0830 | 0.0003 | 0.0002 |
| 20.99 to 22.60 | 0.1554 | 0.0805 | 0.0748 | 0.0001 | 0.0001 |
| 22.60 to 24.22 | 0.0659 | 0.0107 | 0.0551 | 0.0000 | 0.0000 |
| 24.22 to 25.83 | 0.0855 | 0.0195 | 0.0659 | 0.0001 | 0.0001 |
| 25.83 to 27.45 | 0.0758 | 0.0217 | 0.0540 | 0.0001 | 0.0000 |
| 27.45 to 29.06 | 0.0757 | 0.0372 | 0.0384 | 0.0001 | 0.0000 |
| 29.06 to 30.67 | 0.0684 | 0.0301 | 0.0383 | 0.0000 | 0.0000 |
| 30.67 to 32.29 | 0.0572 | 0.0258 | 0.0313 | 0.0000 | 0.0000 |
| 32.29 to 33.90 | 0.0818 | 0.0327 | 0.0490 | 0.0000 | 0.0000 |
| 33.90 to 35.52 | 0.0363 | 0.0195 | 0.0168 | 0.0000 | 0.0000 |
| 35.52 to 37.13 | 0.0470 | 0.0313 | 0.0156 | 0.0000 | 0.0000 |
| 37.13 to 38.75 | 0.0367 | 0.0254 | 0.0113 | 0.0000 | 0.0000 |
| 38.75 to 40.36 | 0.0875 | 0.0617 | 0.0258 | 0.0000 | 0.0000 |
| 40.36 to 41.98 | 0.1002 | 0.0702 | 0.0300 | 0.0000 | 0.0000 |
| 41.98 to 43.59 | 0.1314 | 0.0917 | 0.0397 | 0.0000 | 0.0000 |
| 43.59 to 45.20 | 0.0631 | 0.0436 | 0.0195 | 0.0000 | 0.0000 |
| 45.20 to 46.82 | 0.0455 | 0.0296 | 0.0159 | 0.0000 | 0.0000 |
| 46.82 to 48.43 | 0.0079 | 0.0053 | 0.0026 | 0.0000 | 0.0000 |

### Heat capacity and entropy

With x = hν/kT, a mode adds k·x²eˣ/(eˣ − 1)² to the heat capacity, k[x/(eˣ − 1) − ln(1 − e⁻ˣ)] to the entropy, and hν/2 + kT ln(1 − e⁻ˣ) to the free energy. These are averaged over the mesh, and given per atom. The mean square frequency is 560.03 THz², which corresponds to a Debye temperature of (h/k)·√(5⟨ν²⟩/3) = 1466 K.

| T (K) | Free energy (meV) | Energy (meV) | Entropy (k) | Cv (k) | Cv (J/(g K)) |
| --- | --- | --- | --- | --- | --- |
| 0 | 121.59 | 121.59 | 0.0000 | 0.0000 | 0.0000 |
| 30 | 121.54 | 121.70 | 0.0623 | 0.1363 | 0.0458 |
| 40 | 121.47 | 121.85 | 0.1120 | 0.2128 | 0.0715 |
| 50 | 121.35 | 122.07 | 0.1676 | 0.2879 | 0.0967 |
| 75 | 120.83 | 122.88 | 0.3181 | 0.4632 | 0.1556 |
| 100 | 119.97 | 124.05 | 0.4734 | 0.6217 | 0.2088 |
| 125 | 118.79 | 125.55 | 0.6281 | 0.7683 | 0.2580 |
| 150 | 117.27 | 127.36 | 0.7805 | 0.9066 | 0.3045 |
| 200 | 113.26 | 131.83 | 1.0771 | 1.1634 | 0.3908 |
| 250 | 108.00 | 137.35 | 1.3620 | 1.3940 | 0.4682 |
| 300 | 101.54 | 143.80 | 1.6346 | 1.5982 | 0.5368 |
| 350 | 93.94 | 151.08 | 1.8947 | 1.7769 | 0.5968 |
| 400 | 85.24 | 159.08 | 2.1423 | 1.9316 | 0.6488 |
| 450 | 75.49 | 167.70 | 2.3777 | 2.0646 | 0.6934 |
| 500 | 64.76 | 176.84 | 2.6013 | 2.1784 | 0.7317 |
| 600 | 40.53 | 196.43 | 3.0152 | 2.3586 | 0.7922 |
| 700 | 12.91 | 217.35 | 3.3892 | 2.4904 | 0.8365 |
| 800 | −17.78 | 239.26 | 3.7285 | 2.5881 | 0.8692 |
| 900 | −51.26 | 261.89 | 4.0377 | 2.6615 | 0.8939 |
| 1000 | −87.29 | 285.08 | 4.3212 | 2.7178 | 0.9128 |

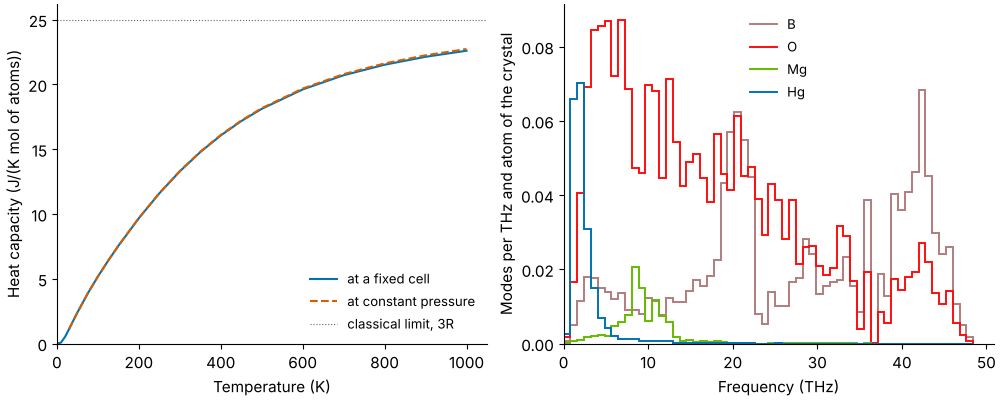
The lattice's heat capacity in F1 (left), and the density of the phonons from which it comes, divided among the elements by their shares of each mode's kinetic energy (right).

### Stiffness

The cell was strained by ±0.6% in each of the six Voigt directions, with shears as engineering strains, and its atoms were relaxed each time. x, y and z are the Cartesian axes in which the conventional cell's unit vectors are a = (1.000, 0.000, 0.000), b = (−0.142, 0.990, 0.000), c = (−0.083, −0.441, 0.894). Stresses are in GPa, and positive in tension.

| Strain | xx | yy | zz | yz | xz | xy | Energy (meV/atom) | Largest shift (Å) |
| --- | --- | --- | --- | --- | --- | --- | --- | --- |
| +xx | 0.642 | 0.257 | 0.264 | 0.114 | 0.201 | 0.009 | 0.129 | 0.032 |
| −xx | −0.653 | −0.262 | −0.274 | −0.115 | −0.197 | −0.012 | 0.130 | 0.031 |
| +yy | 0.255 | 0.847 | 0.196 | 0.108 | 0.026 | −0.043 | 0.171 | 0.034 |
| −yy | −0.264 | −0.890 | −0.209 | −0.108 | −0.020 | 0.041 | 0.176 | 0.033 |
| +zz | 0.265 | 0.199 | 0.341 | 0.121 | 0.136 | 0.029 | 0.074 | 0.018 |
| −zz | −0.274 | −0.206 | −0.351 | −0.117 | −0.138 | −0.032 | 0.075 | 0.018 |
| +yz | 0.117 | 0.110 | 0.120 | 0.162 | 0.100 | 0.045 | 0.037 | 0.021 |
| −yz | −0.112 | −0.106 | −0.118 | −0.154 | −0.103 | −0.049 | 0.036 | 0.022 |
| +xz | 0.203 | 0.021 | 0.137 | 0.102 | 0.267 | 0.101 | 0.053 | 0.020 |
| −xz | −0.196 | −0.025 | −0.136 | −0.101 | −0.261 | −0.101 | 0.058 | 0.023 |
| +xy | 0.012 | −0.042 | 0.029 | 0.046 | 0.101 | 0.274 | 0.060 | 0.017 |
| −xy | −0.010 | 0.043 | −0.031 | −0.047 | −0.101 | −0.277 | 0.061 | 0.017 |

Each column of the stiffness is the difference between two such stresses over 0.012. So C₁₁ = (0.642 − (−0.653))/0.012 = 107.9 GPa. Making the matrix symmetric and giving it the relaxed structure's symmetry changes no entry by more than 0.1 GPa.

| C (GPa) | xx | yy | zz | yz | xz | xy |
| --- | --- | --- | --- | --- | --- | --- |
| xx | 107.9 | 43.2 | 44.9 | 19.1 | 33.2 | 1.8 |
| yy | 43.2 | 144.8 | 33.7 | 18.0 | 3.8 | −7.0 |
| zz | 44.9 | 33.7 | 57.7 | 19.8 | 22.8 | 5.0 |
| yz | 19.1 | 18.0 | 19.8 | 26.3 | 16.9 | 7.8 |
| xz | 33.2 | 3.8 | 22.8 | 16.9 | 44.0 | 16.8 |
| xy | 1.8 | −7.0 | 5.0 | 7.8 | 16.8 | 45.9 |

Its least eigenvalue is 13.5 GPa, so it resists every strain. Its inverse is the compliance S, and one over the sum of S's upper left nine entries is the static bulk modulus under even pressure, 34.3 GPa.

### Grüneisen parameters

The force constants were calculated again in each of the twelve strained cells. A mode with eigenvector e and angular frequency ω then has γᵢ = −⟨e|∂D/∂εᵢ|e⟩/(2ω²) = −∂ln ω/∂εᵢ, where D is the dynamical matrix, and its volume parameter is the mean of γ along x, y and z. The optical modes at Γ are these. Modes within 0.005 THz share their mean. No separate long-range electric term is added to the phonons, so the splitting of longitudinal from transverse optical modes is missing at Γ and rough near it.

| Mode | THz | Mostly | γ xx | γ yy | γ zz | γ volume |
| --- | --- | --- | --- | --- | --- | --- |
| 4 | 1.59 | Hg 87% | −0.20 | 0.44 | −0.37 | −0.04 |
| 5 | 1.77 | Hg 60% | −1.90 | −0.41 | −1.00 | −1.10 |
| 6 | 2.08 | Hg 67% | 1.14 | 0.11 | 0.63 | 0.63 |
| 7 | 2.37 | O 60% | −0.79 | −0.08 | −0.01 | −0.29 |
| 8 | 2.50 | O 44% | 0.14 | 1.19 | −0.60 | 0.25 |
| 9 | 2.74 | O 57% | −0.82 | −0.94 | 0.51 | −0.42 |
| 10 | 3.05 | Hg 49% | −0.35 | 0.51 | −0.05 | 0.04 |
| 11 | 3.11 | O 68% | −0.08 | −0.83 | −0.40 | −0.44 |
| 12 | 3.82 | O 80% | −1.02 | 0.34 | 1.56 | 0.29 |
| 13 | 3.84 | O 58% | 0.29 | 0.47 | 0.36 | 0.37 |
| 14 | 4.20 | O 77% | −0.31 | −0.78 | −0.29 | −0.46 |
| 15 | 4.24 | O 78% | −0.19 | −0.46 | 0.37 | −0.09 |
| 16 | 4.59 | O 78% | −1.09 | 0.70 | −0.17 | −0.19 |
| 17 | 4.76 | O 89% | −1.40 | −0.34 | −0.36 | −0.70 |
| 18 | 5.25 | O 84% | −0.04 | 0.64 | −0.41 | 0.07 |
| 19 | 5.52 | O 88% | 0.83 | 0.21 | 0.79 | 0.61 |
| 20 | 5.69 | O 87% | −0.40 | −0.36 | −0.31 | −0.35 |
| 21 | 5.89 | O 79% | 1.69 | −0.28 | 1.06 | 0.82 |
| 22 | 5.95 | O 72% | 1.06 | 0.49 | 0.77 | 0.78 |
| 23 | 6.50 | O 78% | 0.41 | 0.03 | 0.87 | 0.44 |
| 24 | 6.76 | O 74% | 0.12 | 0.97 | 0.02 | 0.37 |
| 25 | 7.14 | O 86% | 0.66 | 0.02 | 0.17 | 0.28 |
| 26 | 7.27 | O 83% | 0.46 | 0.26 | 0.50 | 0.41 |
| 27 | 7.54 | O 84% | 0.12 | 0.57 | 0.64 | 0.44 |
| 28 | 8.12 | O 69% | 0.74 | 1.67 | 0.79 | 1.07 |
| 29 | 8.41 | O 47% | 0.44 | 3.03 | 0.82 | 1.43 |
| 30 | 8.65 | O 60% | 0.57 | 0.61 | 0.23 | 0.47 |
| 31 | 9.07 | O 61% | 0.48 | 2.46 | 0.51 | 1.15 |
| 32 | 9.47 | O 80% | 0.50 | 0.36 | 0.45 | 0.44 |
| 33 | 9.77 | O 79% | 0.53 | 0.58 | 0.33 | 0.48 |
| 34 | 10.08 | O 75% | 0.64 | 0.24 | 0.52 | 0.46 |
| 35 | 10.55 | O 82% | 0.29 | 0.76 | 0.65 | 0.57 |
| 36 | 10.56 | O 84% | 0.29 | 0.70 | 0.40 | 0.46 |
| 37 | 10.75 | O 72% | 0.33 | 0.81 | 0.64 | 0.59 |
| 38 | 11.29 | O 71% | 1.23 | 0.73 | 0.57 | 0.84 |
| 39 | 11.82 | O 67% | 0.41 | 1.33 | 0.78 | 0.84 |
| 40 | 12.30 | O 78% | 0.50 | 0.72 | 0.43 | 0.55 |
| 41 | 12.62 | O 78% | 1.17 | 0.72 | 0.44 | 0.77 |
| 42 | 12.83 | O 78% | 0.78 | 0.62 | 0.37 | 0.59 |
| 43 | 13.06 | O 83% | 0.26 | 0.65 | 0.24 | 0.38 |
| 44 | 13.94 | O 78% | 0.18 | 0.45 | −0.06 | 0.19 |
| 45 | 14.19 | O 76% | 0.39 | 0.52 | 0.28 | 0.40 |
| 46 | 14.64 | O 80% | 0.10 | 0.82 | 0.23 | 0.38 |
| 47 | 15.02 | O 70% | 0.45 | 0.28 | 0.19 | 0.31 |
| 48 | 15.35 | O 74% | 0.01 | 0.32 | 0.09 | 0.14 |
| 49 | 15.91 | O 80% | −0.12 | 0.39 | 0.20 | 0.16 |
| 50 | 15.96 | O 70% | 0.37 | 0.33 | 0.33 | 0.34 |
| 51 | 16.73 | O 75% | 0.26 | 0.18 | 0.13 | 0.19 |
| 52 | 17.11 | O 64% | 0.34 | 0.32 | 0.22 | 0.29 |
| 53 | 17.51 | O 70% | 0.05 | 0.15 | 0.02 | 0.07 |
| 54 | 18.07 | O 70% | 0.38 | 0.43 | 0.43 | 0.42 |
| 55 | 18.27 | O 74% | 0.13 | 0.19 | 0.11 | 0.14 |
| 56 | 18.52 | O 66% | 0.09 | 0.09 | 0.09 | 0.09 |
| 57 | 18.99 | B 58% | 0.26 | 0.29 | 0.25 | 0.27 |
| 58 | 19.45 | B 55% | −0.20 | 0.13 | −0.06 | −0.04 |
| 59 | 19.80 | B 61% | −0.01 | −0.09 | −0.05 | −0.05 |
| 60 | 19.99 | B 60% | 0.35 | 0.04 | 0.20 | 0.20 |
| 61 | 20.34 | O 57% | 0.26 | 0.20 | 0.08 | 0.18 |
| 62 | 20.46 | B 64% | 0.02 | 0.10 | 0.01 | 0.04 |
| 63 | 20.72 | B 54% | 0.17 | 0.13 | 0.06 | 0.12 |
| 64 | 20.83 | B 54% | 0.03 | 0.13 | −0.04 | 0.04 |
| 65 | 21.09 | B 60% | −0.01 | 0.23 | 0.03 | 0.08 |
| 66 | 21.53 | O 54% | 0.01 | 0.05 | 0.01 | 0.02 |
| 67 | 21.70 | B 54% | 0.21 | 0.32 | 0.21 | 0.24 |
| 68 | 22.11 | O 58% | 0.29 | 0.12 | 0.14 | 0.18 |
| 69 | 22.18 | B 59% | 0.02 | 0.15 | 0.04 | 0.07 |
| 70 | 22.58 | O 68% | 0.40 | 0.43 | 0.33 | 0.39 |
| 71 | 23.22 | O 92% | 0.11 | 0.15 | 0.03 | 0.09 |
| 72 | 23.65 | O 84% | 0.29 | 0.19 | 0.10 | 0.19 |
| 73 | 24.52 | O 70% | 0.37 | 0.50 | 0.14 | 0.34 |
| 74 | 25.06 | O 77% | 0.36 | 0.42 | 0.22 | 0.33 |
| 75 | 25.22 | O 85% | 0.36 | 0.38 | 0.41 | 0.38 |
| 76 | 26.03 | O 72% | 0.26 | 0.23 | 0.09 | 0.19 |
| 77 | 26.57 | O 66% | 0.44 | 0.34 | 0.24 | 0.34 |
| 78 | 27.54 | O 59% | 0.48 | 0.24 | 0.24 | 0.32 |
| 79 | 27.80 | O 60% | 0.42 | 0.31 | 0.33 | 0.35 |
| 80 | 28.46 | O 58% | 0.09 | 0.02 | −0.23 | −0.04 |
| 81 | 28.64 | B 54% | 0.05 | 0.33 | 0.14 | 0.17 |
| 82 | 29.35 | B 53% | 0.17 | −0.04 | −0.05 | 0.03 |
| 83 | 30.53 | O 62% | 0.19 | 0.14 | 0.15 | 0.16 |
| 84 | 30.98 | B 54% | 0.37 | 0.48 | 0.18 | 0.34 |
| 85 | 31.78 | O 59% | 0.25 | 0.58 | 0.09 | 0.31 |
| 86 | 32.67 | O 63% | 0.41 | 0.32 | 0.26 | 0.33 |
| 87 | 33.14 | O 65% | 0.13 | 0.30 | 0.05 | 0.16 |
| 88 | 33.41 | O 58% | 0.15 | 0.37 | 0.12 | 0.21 |
| 89 | 34.59 | O 53% | 0.38 | 0.53 | 0.12 | 0.34 |
| 90 | 35.32 | B 73% | 0.33 | 0.47 | 0.10 | 0.30 |
| 91 | 35.65 | B 61% | 0.19 | 0.52 | 0.06 | 0.26 |
| 92 | 37.71 | B 68% | 0.46 | 0.27 | 0.20 | 0.31 |
| 93 | 38.72 | B 67% | 0.51 | 0.13 | 0.41 | 0.35 |
| 94 | 38.84 | B 72% | 0.55 | 0.20 | 0.38 | 0.38 |
| 95 | 39.94 | B 74% | 0.46 | 0.36 | 0.26 | 0.36 |
| 96 | 40.16 | B 64% | 0.18 | 0.27 | 0.19 | 0.21 |
| 97 | 40.53 | B 73% | 0.29 | 0.63 | 0.27 | 0.39 |
| 98 | 40.96 | B 67% | 0.24 | 0.38 | 0.22 | 0.28 |
| 99 | 41.69 | B 76% | 0.37 | 0.30 | 0.27 | 0.31 |
| 100 | 41.92 | B 70% | 0.30 | 0.31 | 0.19 | 0.26 |
| 101 | 42.27 | B 71% | 0.33 | 0.33 | 0.20 | 0.29 |
| 102 | 42.62 | B 69% | 0.31 | 0.41 | 0.13 | 0.29 |
| 103 | 42.71 | B 71% | 0.30 | 0.30 | 0.16 | 0.25 |
| 104 | 43.40 | B 67% | 0.30 | 0.29 | 0.15 | 0.25 |
| 105 | 43.82 | B 68% | 0.46 | 0.37 | 0.30 | 0.37 |
| 106 | 44.54 | B 71% | 0.27 | 0.40 | 0.18 | 0.28 |
| 107 | 45.26 | B 63% | 0.37 | 0.11 | 0.23 | 0.24 |
| 108 | 45.83 | B 67% | 0.24 | 0.15 | 0.07 | 0.16 |

Over the whole mesh, with the branches numbered by frequency at each wave vector:

| Branch | Range (THz) | Mean γ | Its standard deviation | Heat capacity at 300 K (k) | Mostly |
| --- | --- | --- | --- | --- | --- |
| 1 | 0.24i to 1.36 | −0.72 | 0.99 | 0.993 | Hg 70% |
| 2 | 0.36 to 1.55 | 0.00 | 0.69 | 0.996 | Hg 73% |
| 3 | 0.63 to 1.75 | 0.27 | 0.55 | 0.995 | Hg 77% |
| 4 | 1.57 to 1.94 | 0.42 | 0.50 | 0.993 | Hg 68% |
| 5 | 1.77 to 2.18 | 0.27 | 0.56 | 0.992 | Hg 54% |
| 6 | 2.04 to 2.46 | 0.12 | 0.42 | 0.989 | Hg 51% |
| 7 | 2.23 to 2.87 | −0.15 | 0.56 | 0.987 | O 55% |
| 8 | 2.49 to 3.01 | 0.16 | 0.39 | 0.984 | O 54% |
| 9 | 2.75 to 3.17 | −0.12 | 0.42 | 0.981 | O 59% |
| 10 | 2.98 to 3.41 | −0.07 | 0.39 | 0.979 | O 63% |
| 11 | 3.15 to 3.59 | −0.01 | 0.33 | 0.975 | O 69% |
| 12 | 3.48 to 3.87 | −0.03 | 0.37 | 0.972 | O 69% |
| 13 | 3.69 to 4.09 | −0.22 | 0.38 | 0.969 | O 74% |
| 14 | 3.92 to 4.30 | −0.36 | 0.35 | 0.965 | O 76% |
| 15 | 4.07 to 4.60 | −0.28 | 0.43 | 0.961 | O 78% |
| 16 | 4.19 to 4.79 | 0.01 | 0.34 | 0.957 | O 78% |
| 17 | 4.66 to 5.00 | 0.10 | 0.27 | 0.951 | O 81% |
| 18 | 4.89 to 5.34 | 0.20 | 0.31 | 0.946 | O 81% |
| 19 | 5.11 to 5.59 | 0.32 | 0.25 | 0.940 | O 81% |
| 20 | 5.45 to 5.80 | 0.35 | 0.24 | 0.935 | O 82% |
| 21 | 5.66 to 6.17 | 0.39 | 0.19 | 0.927 | O 80% |
| 22 | 5.92 to 6.43 | 0.54 | 0.25 | 0.922 | O 78% |
| 23 | 6.37 to 6.69 | 0.42 | 0.18 | 0.914 | O 80% |
| 24 | 6.56 to 7.00 | 0.42 | 0.14 | 0.909 | O 80% |
| 25 | 6.78 to 7.22 | 0.42 | 0.13 | 0.901 | O 83% |
| 26 | 7.10 to 7.55 | 0.46 | 0.09 | 0.893 | O 81% |
| 27 | 7.33 to 7.74 | 0.55 | 0.13 | 0.885 | O 84% |
| 28 | 7.64 to 8.26 | 0.71 | 0.15 | 0.875 | O 71% |
| 29 | 8.00 to 8.71 | 0.86 | 0.20 | 0.863 | O 61% |
| 30 | 8.51 to 8.93 | 0.93 | 0.20 | 0.853 | O 58% |
| 31 | 8.75 to 9.25 | 1.00 | 0.24 | 0.844 | O 56% |
| 32 | 9.06 to 9.49 | 0.62 | 0.17 | 0.834 | O 73% |
| 33 | 9.62 to 10.02 | 0.44 | 0.13 | 0.818 | O 79% |
| 34 | 10.07 to 10.41 | 0.63 | 0.14 | 0.803 | O 79% |
| 35 | 10.33 to 10.62 | 0.66 | 0.09 | 0.796 | O 78% |
| 36 | 10.53 to 10.90 | 0.58 | 0.10 | 0.789 | O 77% |
| 37 | 10.73 to 11.18 | 0.73 | 0.13 | 0.779 | O 70% |
| 38 | 11.22 to 11.48 | 0.70 | 0.16 | 0.766 | O 70% |
| 39 | 11.74 to 12.08 | 0.67 | 0.11 | 0.746 | O 76% |
| 40 | 12.01 to 12.34 | 0.71 | 0.09 | 0.736 | O 75% |
| 41 | 12.34 to 12.72 | 0.49 | 0.09 | 0.722 | O 83% |
| 42 | 12.67 to 13.06 | 0.61 | 0.12 | 0.712 | O 79% |
| 43 | 13.01 to 13.40 | 0.35 | 0.09 | 0.697 | O 81% |
| 44 | 13.39 to 13.95 | 0.32 | 0.08 | 0.682 | O 81% |
| 45 | 14.05 to 14.40 | 0.29 | 0.06 | 0.661 | O 77% |
| 46 | 14.38 to 14.70 | 0.42 | 0.09 | 0.648 | O 77% |
| 47 | 14.74 to 15.18 | 0.25 | 0.08 | 0.632 | O 75% |
| 48 | 15.06 to 15.65 | 0.29 | 0.09 | 0.616 | O 75% |
| 49 | 15.72 to 16.05 | 0.20 | 0.04 | 0.600 | O 73% |
| 50 | 15.95 to 16.42 | 0.16 | 0.05 | 0.587 | O 75% |
| 51 | 16.52 to 17.09 | 0.26 | 0.06 | 0.568 | O 71% |
| 52 | 16.89 to 17.52 | 0.24 | 0.08 | 0.552 | O 66% |
| 53 | 17.44 to 18.01 | 0.30 | 0.11 | 0.533 | O 67% |
| 54 | 17.86 to 18.39 | 0.28 | 0.09 | 0.518 | O 72% |
| 55 | 18.28 to 18.67 | 0.29 | 0.08 | 0.506 | O 70% |
| 56 | 18.53 to 19.04 | 0.08 | 0.09 | 0.495 | O 60% |
| 57 | 18.96 to 19.20 | 0.09 | 0.07 | 0.485 | B 54% |
| 58 | 19.22 to 19.53 | 0.03 | 0.06 | 0.475 | B 57% |
| 59 | 19.49 to 19.83 | 0.02 | 0.07 | 0.464 | B 59% |
| 60 | 19.77 to 20.02 | 0.13 | 0.05 | 0.457 | B 55% |
| 61 | 20.04 to 20.37 | 0.08 | 0.07 | 0.447 | B 55% |
| 62 | 20.19 to 20.56 | 0.11 | 0.05 | 0.440 | O 54% |
| 63 | 20.51 to 20.94 | 0.11 | 0.06 | 0.431 | O 52% |
| 64 | 20.68 to 21.05 | 0.06 | 0.06 | 0.425 | B 57% |
| 65 | 20.89 to 21.30 | 0.08 | 0.07 | 0.418 | B 54% |
| 66 | 21.31 to 21.56 | 0.08 | 0.05 | 0.408 | B 55% |
| 67 | 21.53 to 21.87 | 0.12 | 0.05 | 0.399 | B 55% |
| 68 | 21.76 to 22.21 | 0.10 | 0.04 | 0.389 | B 52% |
| 69 | 22.07 to 22.59 | 0.11 | 0.07 | 0.382 | O 51% |
| 70 | 22.34 to 22.99 | 0.44 | 0.06 | 0.372 | O 60% |
| 71 | 23.18 to 23.34 | 0.11 | 0.01 | 0.353 | O 90% |
| 72 | 23.55 to 23.70 | 0.18 | 0.01 | 0.342 | O 85% |
| 73 | 24.24 to 24.66 | 0.34 | 0.02 | 0.319 | O 76% |
| 74 | 24.63 to 25.20 | 0.37 | 0.03 | 0.305 | O 74% |
| 75 | 25.14 to 25.51 | 0.38 | 0.02 | 0.296 | O 80% |
| 76 | 25.64 to 26.56 | 0.30 | 0.04 | 0.275 | O 74% |
| 77 | 26.43 to 27.17 | 0.26 | 0.04 | 0.260 | O 72% |
| 78 | 27.07 to 27.76 | 0.27 | 0.04 | 0.248 | O 67% |
| 79 | 27.66 to 28.38 | 0.21 | 0.07 | 0.232 | O 53% |
| 80 | 28.44 to 28.85 | 0.09 | 0.04 | 0.220 | B 56% |
| 81 | 28.69 to 29.31 | 0.16 | 0.05 | 0.211 | O 53% |
| 82 | 29.34 to 29.85 | 0.11 | 0.05 | 0.201 | O 53% |
| 83 | 30.02 to 30.70 | 0.22 | 0.03 | 0.187 | O 61% |
| 84 | 30.99 to 31.51 | 0.26 | 0.05 | 0.170 | O 54% |
| 85 | 31.78 to 32.26 | 0.32 | 0.06 | 0.159 | O 55% |
| 86 | 32.23 to 32.69 | 0.27 | 0.06 | 0.151 | O 68% |
| 87 | 32.91 to 33.42 | 0.17 | 0.02 | 0.142 | O 61% |
| 88 | 33.35 to 33.89 | 0.24 | 0.02 | 0.136 | O 52% |
| 89 | 34.49 to 34.85 | 0.32 | 0.02 | 0.122 | O 52% |
| 90 | 35.35 to 35.84 | 0.27 | 0.01 | 0.110 | B 70% |
| 91 | 35.67 to 36.35 | 0.24 | 0.02 | 0.105 | B 65% |
| 92 | 37.70 to 38.24 | 0.34 | 0.02 | 0.086 | B 69% |
| 93 | 38.67 to 38.91 | 0.37 | 0.01 | 0.078 | B 70% |
| 94 | 38.87 to 39.48 | 0.38 | 0.02 | 0.075 | B 70% |
| 95 | 39.95 to 40.19 | 0.33 | 0.01 | 0.068 | B 72% |
| 96 | 40.16 to 40.58 | 0.31 | 0.05 | 0.066 | B 69% |
| 97 | 40.47 to 41.10 | 0.33 | 0.03 | 0.063 | B 70% |
| 98 | 40.95 to 41.71 | 0.28 | 0.03 | 0.059 | B 69% |
| 99 | 41.58 to 41.95 | 0.30 | 0.03 | 0.056 | B 72% |
| 100 | 41.89 to 42.31 | 0.25 | 0.03 | 0.054 | B 71% |
| 101 | 42.21 to 42.61 | 0.26 | 0.04 | 0.052 | B 72% |
| 102 | 42.47 to 43.09 | 0.26 | 0.05 | 0.051 | B 71% |
| 103 | 42.68 to 43.36 | 0.31 | 0.03 | 0.048 | B 67% |
| 104 | 43.18 to 43.88 | 0.31 | 0.03 | 0.046 | B 67% |
| 105 | 43.58 to 44.36 | 0.30 | 0.03 | 0.044 | B 69% |
| 106 | 44.24 to 45.27 | 0.27 | 0.02 | 0.040 | B 70% |
| 107 | 44.97 to 45.79 | 0.26 | 0.02 | 0.037 | B 65% |
| 108 | 45.73 to 48.43 | 0.20 | 0.03 | 0.033 | B 66% |

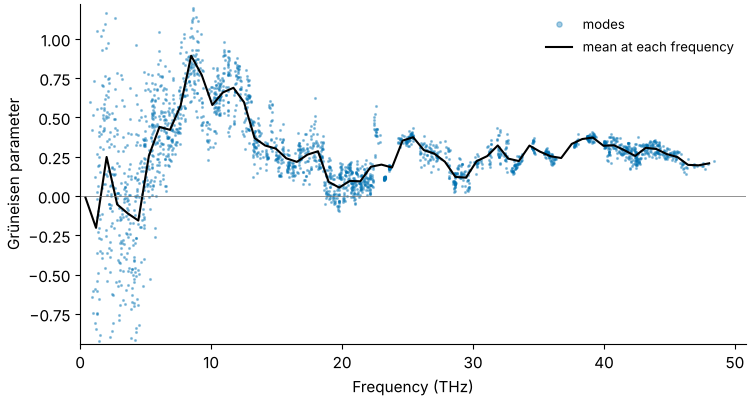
The volume Grüneisen parameters of 2,500 modes of F1 picked at random from the mesh, of which 23 lie outside the plot. A positive one softens as the crystal swells. Modes with a negative one hold 16.9% of the heat capacity at 300 K.

### Expansion to first order

Warming at a fixed cell builds up a thermal pressure, positive in compression, whose slope with temperature is Σ c·γᵢ/V over the modes, where c is a mode's heat capacity. Letting the cell yield turns that into α = S·Σ c·γ/V. At 300 K, Cv = 1.5982 k per atom and V = 10.656 Å³ per atom, so Cv/V = 2.0707 MPa/K.

| Direction | γ, weighted by heat capacity | Thermal pressure's slope (MPa/K) | α (10⁻⁶/K) |
| --- | --- | --- | --- |
| xx | 0.181 | 0.375 | 0.45 |
| yy | 0.398 | 0.823 | 4.53 |
| zz | 0.239 | 0.496 | 12.14 |
| yz | −0.052 | −0.108 | −13.65 |
| xz | −0.062 | −0.129 | −4.64 |
| xy | −0.079 | −0.163 | −0.19 |

The first three add up to a volume coefficient of 17.1×10⁻⁶/K, and the shears are engineering strains. The tensor's principal values are −0.9, 1.6, 16.4×10⁻⁶/K. Zero-point motion alone swells the static cell by 0.75% in volume. The heat capacity at constant pressure adds T·V·α·C·α, which is 0.0028 k per atom at 300 K.

| T (K) | γ = αBV/Cv | α along a (10⁻⁶/K) | along b | along c | α volume | Volume over the static one (%) | Cp (J/(K mol of atoms)) |
| --- | --- | --- | --- | --- | --- | --- | --- |
| 30 | 0.329 | −0.02 | 0.44 | 2.26 | 1.70 | 0.748 | 1.134 |
| 40 | 0.357 | −0.08 | 0.51 | 3.94 | 2.87 | 0.750 | 1.770 |
| 50 | 0.368 | −0.19 | 0.58 | 5.56 | 4.01 | 0.754 | 2.394 |
| 75 | 0.374 | −0.40 | 0.94 | 8.83 | 6.56 | 0.767 | 3.853 |
| 100 | 0.372 | −0.45 | 1.45 | 11.08 | 8.74 | 0.786 | 5.172 |
| 125 | 0.364 | −0.41 | 1.99 | 12.66 | 10.58 | 0.810 | 6.392 |
| 150 | 0.353 | −0.32 | 2.50 | 13.78 | 12.09 | 0.839 | 7.545 |
| 200 | 0.326 | −0.08 | 3.33 | 15.16 | 14.34 | 0.905 | 9.685 |
| 250 | 0.302 | 0.18 | 3.96 | 15.89 | 15.93 | 0.981 | 11.607 |
| 300 | 0.283 | 0.46 | 4.47 | 16.29 | 17.12 | 1.064 | 13.311 |
| 350 | 0.269 | 0.72 | 4.88 | 16.54 | 18.07 | 1.152 | 14.803 |
| 400 | 0.258 | 0.96 | 5.22 | 16.69 | 18.85 | 1.244 | 16.097 |
| 450 | 0.250 | 1.18 | 5.51 | 16.79 | 19.49 | 1.340 | 17.210 |
| 500 | 0.243 | 1.38 | 5.75 | 16.87 | 20.03 | 1.439 | 18.164 |
| 600 | 0.234 | 1.69 | 6.13 | 16.96 | 20.87 | 1.644 | 19.678 |
| 700 | 0.228 | 1.93 | 6.40 | 17.02 | 21.48 | 1.856 | 20.791 |
| 800 | 0.224 | 2.11 | 6.60 | 17.07 | 21.92 | 2.073 | 21.619 |
| 900 | 0.221 | 2.24 | 6.75 | 17.09 | 22.26 | 2.294 | 22.246 |
| 1000 | 0.219 | 2.35 | 6.87 | 17.12 | 22.51 | 2.518 | 22.730 |

Under 30 K the mesh is too coarse for the few modes that count.

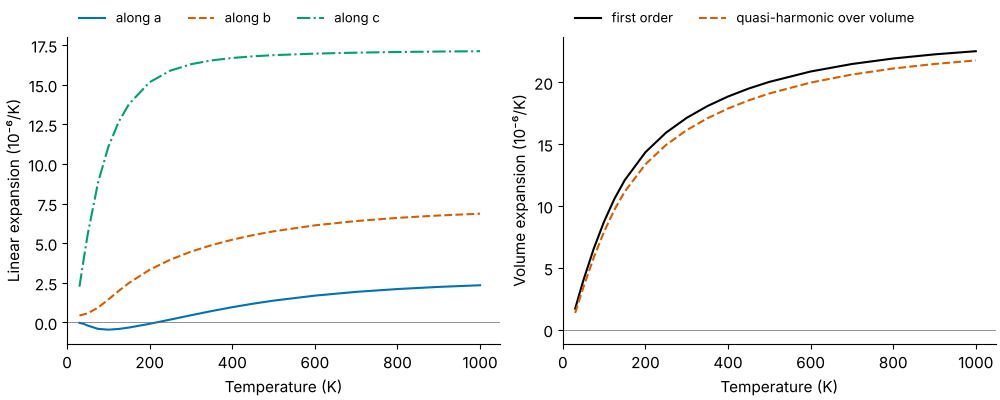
The coefficients of thermal expansion of F1, along the conventional cell's axes to first order (left) and of its volume (right). The quasi-harmonic curve ends where its least free energy leaves the volumes in the fit, or at 1,000 K.

### The quasi-harmonic approximation over volume

At each of these volumes the cell's shape and the atoms were relaxed in the static potential, and the phonons were calculated again. Energies are in meV per atom, the static one being measured from the static minimum.

| Change (%) | Volume (Å³/atom) | Static energy | Static pressure (GPa) | Lowest mode (THz) | Mean (THz) | Phonons' free energy at 0 K | 300 K | 600 K | 900 K | In the fit |
| --- | --- | --- | --- | --- | --- | --- | --- | --- | --- | --- |
| −3.5 | 10.283 | 1.59 | 1.463 | 0.26i | 19.710 | 122.27 | 102.47 | 41.95 | −49.30 | yes |
| −2.0 | 10.443 | 0.49 | 0.774 | 0.26i | 19.660 | 121.96 | 102.07 | 41.34 | −50.14 | yes |
| −1.0 | 10.550 | 0.12 | 0.362 | 0.24i | 19.626 | 121.75 | 101.71 | 40.75 | −50.98 | yes |
| 0.0 | 10.656 | 0.00 | 0.000 | 0.23i | 19.600 | 121.59 | 101.54 | 40.53 | −51.26 | yes |
| 1.0 | 10.763 | 0.11 | −0.324 | 0.21i | 19.574 | 121.43 | 101.32 | 40.18 | −51.75 | yes |
| 2.0 | 10.869 | 0.42 | −0.615 | 0.21i | 19.550 | 121.28 | 101.10 | 39.85 | −52.21 | yes |
| 3.5 | 11.029 | 1.23 | −0.994 | 0.17i | 19.518 | 121.08 | 100.82 | 39.41 | −52.82 | yes |
| 5.0 | 11.189 | 2.39 | −1.321 | 0.19i | 19.490 | 120.91 | 100.57 | 39.03 | −53.35 | yes |
| 7.0 | 11.402 | 4.40 | −1.677 | 0.16i | 19.455 | 120.69 | 100.19 | 38.40 | −54.25 | yes |
| 9.5 | 11.669 | 7.51 | −2.070 | 0.08i | 19.414 | 120.43 | 99.78 | 37.76 | −55.15 | yes |

Modes that are imaginary or under 0.1 THz are left out of the sums, and take their entropy with them. So the fit uses the longest run of volumes round the static one in which a real lowest mode keeps a third of its frequency, the share that is left out changes by under 0.05%, the cell relaxed, and the results lie on smooth curves.

The static energy is fitted by a third-order Birch–Murnaghan curve, which gives the calculated pressures within 0.05 GPa, and the phonons' free energy by a parabola, which misses it at 300 K by at most 0.088 meV per atom. Their sum F is least at the equilibrium volume. There B = V·∂²F/∂V², α = (∂s/∂V)/B with s the entropy, and Cp = Cv + T·V·B·α².

| T (K) | Volume (Å³/atom) | B (GPa) | α volume (10⁻⁶/K) | The same to first order | Cp (J/(K mol of atoms)) |
| --- | --- | --- | --- | --- | --- |
| 0 | 10.7367 | 33.5 | 0.0 | 0.0 | 0.000 |
| 50 | 10.7374 | 33.4 | 3.4 | 4.0 | 2.402 |
| 75 | 10.7388 | 33.4 | 5.8 | 6.6 | 3.862 |
| 100 | 10.7405 | 33.3 | 7.9 | 8.7 | 5.182 |
| 125 | 10.7430 | 33.2 | 9.7 | 10.6 | 6.403 |
| 150 | 10.7457 | 33.2 | 11.2 | 12.1 | 7.556 |
| 200 | 10.7523 | 33.0 | 13.4 | 14.3 | 9.694 |
| 250 | 10.7599 | 32.9 | 14.9 | 15.9 | 11.615 |
| 300 | 10.7686 | 32.7 | 16.1 | 17.1 | 13.318 |
| 350 | 10.7772 | 32.6 | 17.1 | 18.1 | 14.808 |
| 400 | 10.7869 | 32.4 | 17.9 | 18.8 | 16.100 |
| 450 | 10.7966 | 32.2 | 18.5 | 19.5 | 17.212 |
| 500 | 10.8067 | 32.1 | 19.1 | 20.0 | 18.164 |
| 600 | 10.8278 | 31.7 | 20.0 | 20.9 | 19.673 |
| 700 | 10.8500 | 31.4 | 20.6 | 21.5 | 20.781 |
| 800 | 10.8728 | 31.1 | 21.1 | 21.9 | 21.603 |
| 900 | 10.8957 | 30.8 | 21.5 | 22.3 | 22.224 |
| 1000 | 10.9196 | 30.4 | 21.8 | 22.5 | 22.702 |

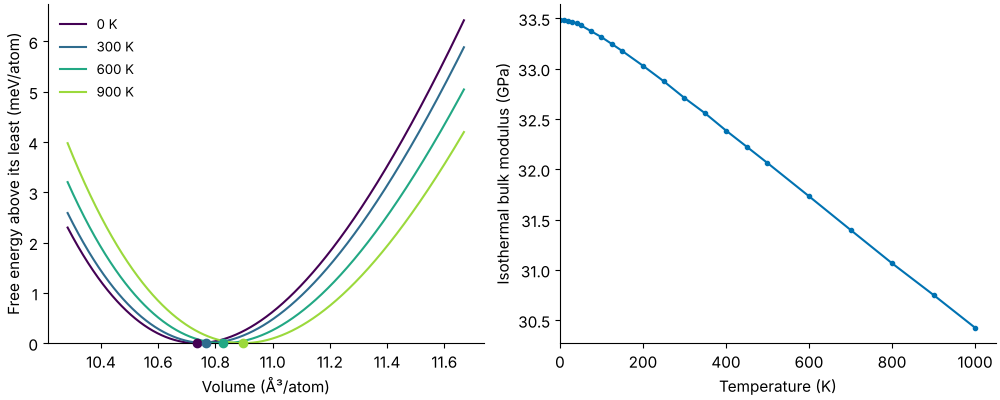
The fitted quasi-harmonic free energy of F1 against volume, each curve measured from its own lowest value, with a dot on each minimum that lies inside the range (left). The bulk modulus is the curvature at the minimum (right).

### Error bars

The first-order calculation was repeated with a supercell of 1620 atoms, a mesh of 8×6×4 and strains of ±1.0%. Its lowest mode is 0.34 THz. At 300 K the two runs give the following.

| Run | α along a (10⁻⁶/K) | along b | along c | α volume | γ = αBV/Cv | Static B (GPa) | Cp (J/(K mol of atoms)) | Entropy (J/(K mol of atoms)) |
| --- | --- | --- | --- | --- | --- | --- | --- | --- |
| Main | 0.46 | 4.47 | 16.29 | 17.12 | 0.28 | 34.26 | 13.31 | 13.59 |
| Repeated | 1.12 | 4.61 | 14.06 | 15.66 | 0.26 | 34.35 | 13.31 | 13.60 |

The fit over volume was repeated without an outer volume.

| Fit | B (GPa) | α volume (10⁻⁶/K) |
| --- | --- | --- |
| All volumes | 32.71 | 16.13 |
| Without the smallest | 32.10 | 15.67 |
| Without the largest | 33.19 | 15.89 |

The potential was tested against r²SCAN+rVV10 in a cell of 36 atoms of F1, at rest and with every atom moved at random by about 0.06 Å along each axis, one way and then the opposite way. The part of the forces that changes sign is harmonic, and the part that keeps its sign is anharmonic.

| Part | DFT's rms force (eV/Å) | The potential's over DFT's, by least squares | Rms miss |
| --- | --- | --- | --- |
| Harmonic | 2.3605 | 1.03 | 4% |
| Anharmonic | 0.6397 | 1.04 | 4% |

Scaling each set of constants to match DFT gives a further row. The expansion goes as the cubic constants over the square of the harmonic ones, γ as their plain ratio, B as the harmonic ones, and the entropy as −1.5R times their logarithm.

| Value | Source | Arithmetic | Change |
| --- | --- | --- | --- |
| Volume expansion, first order (10⁻⁶/K) | supercell, mesh and strain | 15.66 − 17.12 | −1.46 |
| Volume expansion, first order (10⁻⁶/K) | the two theories | 16.13 − 17.12 | −0.99 |
| Volume expansion, first order (10⁻⁶/K) | the potential against DFT | 17.12 × (1.03²/1.04 − 1) | 0.34 |
| Volume expansion, quasi-harmonic over volume (10⁻⁶/K) | the two theories | 17.12 − 16.13 | 0.99 |
| Volume expansion, quasi-harmonic over volume (10⁻⁶/K) | the fit's range | 15.67 − 16.13 | −0.46 |
| Volume expansion, quasi-harmonic over volume (10⁻⁶/K) | the potential against DFT | 16.13 × (1.03²/1.04 − 1) | 0.32 |
| Grüneisen parameter, αBV/Cv | supercell, mesh and strain | 0.26 − 0.28 | −0.02 |
| Grüneisen parameter, αBV/Cv | the two theories | −0.99 × 0.0165, which is BV/Cv in 10⁶ K | −0.02 |
| Grüneisen parameter, αBV/Cv | the potential against DFT | 0.28 × (1.03/1.04 − 1) | 0.00 |
| Cp (J/(K mol of atoms)) | supercell, mesh and strain | 13.31 − 13.31 | 0.00 |
| Cp (J/(K mol of atoms)) | the expansion's bar | 2 × 1.80/18.90 × 0.02, which is Cp − Cv; 18.90 is the sum of the principal expansions without their signs | 0.00 |
| Vibrational entropy (J/(K mol of atoms)) | supercell, mesh and strain | 13.60 − 13.59 | 0.01 |
| Vibrational entropy (J/(K mol of atoms)) | the potential against DFT | 1.5R × ln 1.03 | 0.37 |
| Static bulk modulus (GPa) | supercell, mesh and strain | 34.35 − 34.26 | 0.09 |
| Static bulk modulus (GPa) | the potential against DFT | 34.26 × (1/1.03 − 1) | −1.00 |
| Bulk modulus, quasi-harmonic over volume (GPa) | the fit's range | 32.10 − 32.71 | −0.61 |
| Bulk modulus, quasi-harmonic over volume (GPa) | the potential against DFT | 32.71 × (1/1.03 − 1) | −0.95 |

A value's bar is the root of the sum of the squares of its changes, and at least one in the last place that is printed.

## The polymorph's values

| At 300 K | Value | Error bar | The bar covers |
| --- | --- | --- | --- |
| Volume expansion, first order (10⁻⁶/K) | 17.1 | ±1.8 | supercell, mesh and strain; the two theories; the potential against DFT |
| Volume expansion, quasi-harmonic over volume (10⁻⁶/K) | 16.1 | ±1.1 | the two theories; the fit's range; the potential against DFT |
| Grüneisen parameter, αBV/Cv | 0.28 | ±0.03 | supercell, mesh and strain; the two theories; the potential against DFT |
| Cp (J/(K mol of atoms)) | 13.31 | ±0.01 | supercell, mesh and strain; the expansion's bar |
| Vibrational entropy (J/(K mol of atoms)) | 13.59 | ±0.37 | supercell, mesh and strain; the potential against DFT |
| Static bulk modulus (GPa) | 34.3 | ±1.0 | supercell, mesh and strain; the potential against DFT |
| Bulk modulus, quasi-harmonic over volume (GPa) | 32.7 | ±1.1 | the fit's range; the potential against DFT |
| Cp (J/(g K)) | 0.538 | ±0.001 | supercell, mesh and strain; the expansion's bar |
| Debye temperature of the hot limit, from the mean square frequency (K) | 1466 | not calculated | nothing |

The linear expansion of F1 at 300 K, to first order and in 10⁻⁶/K, is:

| Run | Along a | Along b | Along c | Least principal value | Middle | Greatest |
| --- | --- | --- | --- | --- | --- | --- |
| Main | 0.5 | 4.5 | 16.3 | −0.9 | 1.6 | 16.4 |
| Repeated with other settings | 1.1 | 4.6 | 14.1 | −0.5 | 1.8 | 14.3 |

As a test, six supercells were drawn from the harmonic phonons' own distribution of displacements, with zero-point motion. This is the rms force that the harmonic constants miss in them, as a share of the whole, at the first of 100, 300 and 600 K where it passes 40%. The test's supercell is smaller than the phonons', and has harmonic constants of its own. A large share need not shift an element's mean frequency much.

| T (K) | All atoms of F1 | B | O | Mg | Hg |
| --- | --- | --- | --- | --- | --- |
| 600 | 31% | 27% | 33% | 40% | 39% |

No bar covers anharmonicity beyond the quasi-harmonic level or the functional's error. The test against DFT enters only as overall ratios of the forces in a fixed cell, and strains nothing, so the potential's error can be far over these bars, most of all in the bulk modulus. With the force constants interpolated between the supercell's own wave vectors, F1 has imaginary modes down to 0.29i THz, which are left out of any sum that meets them. At q = (−1/16, −1/16, −1/16) in the conventional cell's reciprocal axes, interpolation gives 0.29i THz, and a supercell that holds that wave vector gives 0.43 THz. So that mode is an artefact of the interpolation. For Mg in F1 40% of the rms force isn't harmonic at 600 K, so that element's motion is rough from there. No separate long-range electric term is added to the phonons, so the splitting of longitudinal from transverse optical modes is missing at Γ and rough near it. Values above room temperature assume that the phase survives.


The route over volume fits a parabola to the phonons' free energy and entropy. On the same volumes, other polynomials give:
| T (K) | Fit | Volume expansion (10⁻⁶/K) | Bulk modulus (GPa) |
| --- | --- | --- | --- |
| 300 | Parabola, as above | 16.1 | 32.7 |
| 300 | Cubic | 14.8 | 33.7 |
| 300 | Quartic | 13.9 | 33.5 |
So these quasi-harmonic values hang on the fit's order, which no bar covers. The higher orders also follow the noise more, so they
  don't replace the parabola's.